# The orderings of Zn5SbSe4SCl3 on framework F1

The nominal charges in Zn5SbSe4SCl3 are Zn +2, Sb +3, Se -2, S -2 and Cl -1. This lists ways in which its elements can be arranged on one framework, each relaxed, atoms and cell together. These energies come from a learned interatomic potential, not from DFT, and are for static structures at zero pressure.

Framework F1 was taken from state S2. In its cell of 56 atoms, S and Se share sites, which gives 4845 arrangements. With the shared sites taken as alike it has space group Pm, and 8 symmetry operations map the cell on itself. Symmetry leaves 667 distinct ones, and all were relaxed.

The mean cell, in Å and degrees: a 7.847, b 8.728, c 21.613, α 92.1, β 85.4, γ 116.7
Its other atoms, in fractional coordinates:
Zn 0.659 0.000 0.640
Zn 0.709 0.002 0.376
Zn 0.005 0.249 0.771
Zn 0.583 0.001 0.991
Zn 0.065 0.250 0.509
Zn 0.911 0.500 0.640
Zn 0.957 0.498 0.376
Zn 0.257 0.752 0.771
Zn 0.833 0.501 0.990
Zn 0.314 0.750 0.509
Zn 0.161 0.000 0.640
Zn 0.208 0.000 0.377
Zn 0.504 0.246 0.771
Zn 0.083 0.002 0.991
Zn 0.565 0.250 0.509
Zn 0.408 0.499 0.640
Zn 0.458 0.501 0.377
Zn 0.756 0.752 0.772
Zn 0.333 0.501 0.990
Zn 0.816 0.750 0.509
Sb 0.752 0.251 0.214
Sb 0.002 0.750 0.213
Sb 0.252 0.251 0.213
Sb 0.502 0.751 0.213
Cl 0.741 0.247 0.829
Cl 0.846 0.001 0.935
Cl 0.695 0.252 0.048
Cl 0.995 0.753 0.829
Cl 0.095 0.500 0.934
Cl 0.944 0.750 0.048
Cl 0.242 0.248 0.829
Cl 0.346 0.002 0.935
Cl 0.195 0.252 0.048
Cl 0.493 0.753 0.829
Cl 0.596 0.501 0.934
Cl 0.444 0.750 0.048
The shared sites:
1 0.817 0.001 0.166
2 0.907 0.250 0.314
3 0.895 0.000 0.706
4 0.800 0.250 0.575
5 0.948 0.000 0.443
6 0.067 0.500 0.166
7 0.157 0.750 0.314
8 0.145 0.500 0.707
9 0.050 0.750 0.575
10 0.197 0.500 0.443
11 0.318 0.001 0.165
12 0.408 0.251 0.314
13 0.395 0.000 0.706
14 0.300 0.250 0.575
15 0.449 0.001 0.443
16 0.567 0.501 0.166
17 0.657 0.751 0.314
18 0.645 0.500 0.707
19 0.549 0.750 0.575
20 0.698 0.500 0.443

Each line gives the elements on the shared sites in that order, the space group before relaxing if it isn't P1, the number of arrangements that symmetry makes the same as this one, the relaxed volume in Å³/atom, and the energy in meV per atom above the lowest state of Zn5SbSe4SCl3 that the search found. These are the 100 lowest of the 667, in no order.

Se Se Se Se Se Se Se S Se S Se Se Se Se S Se Se Se Se S, ×8, 23.48, +1.6
Se Se Se S Se Se Se Se S Se Se Se Se Se S Se Se Se Se S, ×8, 23.49, +1.5
Se Se S Se Se Se Se Se S Se Se Se S Se Se Se Se Se S Se, ×4, 23.50, +0.8
Se Se Se S Se Se Se Se S Se Se Se Se S Se Se Se Se S Se, Pm, ×1, 23.49, +1.9
Se Se Se Se Se Se Se Se Se Se Se Se S Se Se Se Se S S S, ×8, 23.49, +0.5
Se Se S S Se Se Se Se Se Se Se Se S Se Se Se Se S Se Se, ×8, 23.51, +0.2
Se Se Se Se S Se Se S Se Se Se Se S Se Se Se Se Se S Se, ×8, 23.49, +0.5
Se Se Se Se S Se Se Se Se Se Se Se S Se S Se Se S Se Se, ×8, 23.49, +1.1
Se Se Se Se S Se Se S Se Se Se S S Se Se Se Se Se Se Se, ×8, 23.53, +1.8
Se Se Se S Se Se Se Se S S Se Se Se Se Se Se Se Se Se S, Cm, ×4, 23.48, +1.8
Se Se Se Se Se Se Se Se Se Se Se S S Se Se Se Se S Se S, ×8, 23.52, +1.8
Se Se Se Se Se Se Se S Se Se Se Se S S Se Se Se Se S Se, ×8, 23.50, +0.4
Se Se S Se Se Se Se Se S Se Se S S Se Se Se Se Se Se Se, ×8, 23.53, +1.9
Se Se Se Se S Se Se Se Se Se Se Se S Se S Se Se Se S Se, ×8, 23.48, +1.3
Se Se Se Se Se Se Se S Se Se Se Se S Se Se Se S Se S Se, ×4, 23.52, +1.6
Se Se Se S Se Se Se S S Se Se Se Se Se Se Se Se Se Se S, Cm, ×4, 23.49, +0.9
Se Se Se Se S Se Se S Se Se Se Se Se Se S Se Se S Se Se, Pm, ×2, 23.50, +1.6
Se Se Se S Se Se Se Se S Se Se Se Se S Se Se Se S Se Se, ×8, 23.49, +1.1
Se S Se Se Se Se Se Se Se Se Se Se S S Se Se Se S Se Se, ×4, 23.53, +1.5
Se Se S Se Se Se Se Se Se Se Se Se Se Se Se Se Se S S S, ×8, 23.48, +0.5
Se Se Se S Se Se Se S Se Se Se Se Se Se S Se Se Se S Se, ×8, 23.48, +1.0
Se Se S Se Se Se Se S Se Se Se Se S Se Se Se Se Se Se S, Cm, ×4, 23.50, +0.5
Se Se S Se S Se Se S Se Se Se S Se Se Se Se Se Se Se Se, ×8, 23.52, +1.8
Se Se Se Se Se Se Se Se S S Se Se Se S Se Se Se Se Se S, Cm, ×4, 23.48, +1.8
Se Se Se S Se Se Se Se Se S Se Se Se Se S Se Se S Se Se, ×8, 23.48, +1.1
Se Se S Se Se Se Se Se Se Se Se S Se Se Se Se Se S Se S, ×8, 23.53, +1.8
Se Se S Se Se Se Se S Se Se Se Se Se Se S Se Se Se Se S, ×4, 23.49, +0.7
Se Se S Se S Se Se Se Se Se Se Se Se S Se Se Se Se Se S, ×8, 23.48, +1.1
Se Se S Se Se Se Se Se Se S Se Se Se Se S Se Se Se Se S, Cm, ×4, 23.48, +1.7
Se Se S Se S Se Se Se Se Se Se Se Se Se S Se Se Se S Se, ×8, 23.47, +1.3
Se Se S Se Se Se Se Se Se S Se Se Se Se Se Se S S Se Se, ×8, 23.52, +1.8
Se Se S Se S Se Se Se Se S Se Se Se Se Se Se Se Se S Se, ×8, 23.48, +1.1
Se Se S Se Se Se Se Se Se Se Se Se S S Se Se Se Se S Se, Cm, ×4, 23.50, +0.6
Se Se Se S Se Se Se Se Se Se Se Se Se S S Se Se Se Se S, ×4, 23.48, +1.8
Se Se S Se S Se Se S Se Se Se Se Se Se Se Se Se S Se Se, Cm, ×4, 23.50, +0.5
Se Se S Se Se Se Se Se Se Se Se Se S Se S Se Se Se Se S, ×8, 23.48, +1.0
Se Se Se Se S Se Se Se S Se Se Se S Se Se Se Se Se S Se, ×8, 23.48, +1.1
Se S S Se Se Se Se S Se Se Se Se Se Se Se Se Se S Se Se, ×8, 23.54, +1.5
Se Se Se S Se Se Se S Se Se Se Se Se Se S Se Se Se Se S, ×8, 23.49, +1.1
Se Se Se Se Se Se Se Se S S Se Se Se Se S Se Se Se Se S, ×8, 23.48, +2.0
Se Se Se S Se Se Se Se Se Se Se Se Se S S Se Se S Se Se, ×8, 23.48, +1.2
Se Se Se Se Se Se Se Se S Se Se Se S Se Se Se S S Se Se, ×8, 23.52, +1.5
Se Se Se Se S Se Se Se S Se Se Se S Se Se Se Se S Se Se, ×8, 23.50, +0.5
Se Se Se Se Se Se Se S S Se Se Se Se Se S Se Se Se Se S, ×8, 23.48, +1.1
Se Se S Se Se Se Se Se Se S Se Se S Se Se Se Se Se S Se, ×8, 23.49, +0.9
Se S S Se Se Se Se S Se Se Se Se Se Se Se Se Se Se S Se, ×8, 23.53, +1.7
Se Se Se S Se Se Se Se Se S Se Se S Se Se Se Se Se Se S, ×8, 23.47, +1.6
Se Se S Se Se Se Se S Se Se Se Se Se Se Se Se S Se Se S, ×8, 23.52, +1.7
Se Se S Se S Se Se Se Se Se Se Se Se S Se Se Se Se S Se, ×8, 23.47, +0.9
Se Se S Se Se Se Se S Se Se Se Se S Se Se Se Se S Se Se, Pm, ×1, 23.52, +0.2
Se Se Se Se S Se Se Se Se Se Se Se Se Se Se Se Se S S S, ×8, 23.48, +1.1
Se Se S Se S Se Se Se S Se Se Se Se Se Se Se Se Se S Se, ×8, 23.49, +1.1
Se Se S Se Se Se Se Se S Se Se Se Se Se Se Se S S Se Se, ×4, 23.53, +1.5
Se Se Se S Se Se Se Se S Se Se Se Se S Se Se Se Se Se S, ×8, 23.48, +1.7
Se Se Se Se Se Se Se Se Se Se Se Se S S Se Se S S Se Se, ×8, 23.53, +1.6
Se Se Se S Se Se Se Se S Se Se Se Se Se S Se Se S Se Se, ×8, 23.48, +1.0
Se Se S Se S Se Se Se S Se Se Se Se Se Se Se Se S Se Se, ×8, 23.49, +0.6
Se Se Se S Se Se Se Se S S Se Se Se Se Se Se Se S Se Se, Cm, ×4, 23.49, +0.8
Se Se Se Se S Se Se Se Se Se Se Se S S Se Se Se Se S Se, ×8, 23.48, +0.9
Se Se S Se Se Se Se S Se Se Se S Se Se Se Se Se S Se Se, ×8, 23.53, +1.5
Se Se S Se Se Se S Se S Se Se Se S Se Se Se Se Se Se Se, ×8, 23.53, +1.8
Se Se S Se Se Se Se S Se Se Se Se Se Se Se Se Se S S Se, ×8, 23.51, +0.2
Se Se Se S Se Se Se Se Se S Se Se Se S S Se Se Se Se Se, ×4, 23.48, +1.8
Se Se S Se Se Se Se S Se Se Se Se S Se S Se Se Se Se Se, ×8, 23.51, +0.4
Se Se S Se Se Se Se Se Se S Se Se Se Se Se Se Se S S Se, ×8, 23.49, +0.5
Se Se S Se S Se Se Se Se Se Se Se Se Se Se Se Se S Se S, ×4, 23.48, +0.8
Se Se Se S Se Se Se S Se Se Se Se Se S S Se Se Se Se Se, ×8, 23.49, +1.3
Se Se Se S Se Se Se Se Se Se Se Se Se Se S Se Se S Se S, ×8, 23.48, +1.1
Se S S Se Se Se Se Se Se Se Se Se S Se S Se Se Se Se Se, ×8, 23.52, +1.9
Se Se Se S S Se Se S Se Se Se Se Se Se S Se Se Se Se Se, ×8, 23.47, +1.6
Se Se S Se Se Se Se Se S Se Se Se S Se Se Se S Se Se Se, ×8, 23.51, +1.7
Se Se Se S Se Se Se S S S Se Se Se Se Se Se Se Se Se Se, Cm, ×4, 23.48, +0.8
Se Se Se Se Se Se Se Se Se Se Se Se S S Se Se Se Se S S, ×8, 23.48, +1.0
Se Se Se Se S Se Se S Se Se Se Se S Se Se Se S Se Se Se, ×8, 23.53, +1.7
Se Se S S S Se Se Se Se Se Se Se S Se Se Se Se Se Se Se, ×8, 23.49, +0.6
Se Se Se Se S Se Se Se Se Se Se Se S Se Se Se Se Se S S, ×8, 23.48, +1.1
Se Se Se Se Se Se Se S Se Se Se Se S S Se Se S Se Se Se, ×8, 23.53, +1.7
Se Se Se Se S Se Se Se Se Se Se Se Se S Se Se Se S S Se, ×8, 23.49, +1.0
Se Se Se Se S Se Se Se Se Se Se Se S Se Se Se Se S Se S, ×8, 23.48, +0.8
Se Se Se S Se Se Se Se S S Se Se Se Se S Se Se Se Se Se, ×8, 23.48, +1.5
Se Se S Se S Se Se Se S Se Se Se S Se Se Se Se Se Se Se, ×8, 23.47, +0.6
Se Se S Se Se Se Se Se S Se Se Se S S Se Se Se Se Se Se, Cm, ×4, 23.50, +0.6
Se Se Se Se Se Se Se S Se Se Se S S Se Se Se Se Se S Se, ×8, 23.53, +1.6
Se Se Se Se Se Se Se Se Se Se Se Se S Se S Se Se S S Se, ×8, 23.50, +0.6
Se Se Se S Se Se Se S S Se Se Se Se S Se Se Se Se Se Se, ×8, 23.49, +1.0
Se Se Se S Se Se Se Se S Se Se Se Se Se Se Se Se S Se S, Cm, ×4, 23.48, +0.9
Se Se Se Se S Se Se S Se Se Se Se Se Se Se Se Se S S Se, ×8, 23.51, +0.9
Se Se S Se Se Se Se Se S Se Se Se Se Se Se Se Se S S Se, ×4, 23.49, +0.6
Se S S Se Se Se Se Se S Se Se Se S Se Se Se Se Se Se Se, ×8, 23.53, +1.9
Se Se Se Se Se Se Se Se Se Se Se Se S S Se Se Se S S Se, ×8, 23.51, +0.4
Se Se S Se Se Se S Se Se Se Se Se S Se S Se Se Se Se Se, ×8, 23.53, +1.8
Se Se Se Se S Se Se S Se S Se Se Se Se S Se Se Se Se Se, Cm, ×4, 23.48, +1.7
Se Se Se Se S Se Se Se Se Se Se Se S Se Se Se Se S S Se, ×8, 23.49, +0.5
Se Se Se S Se Se Se Se S S Se Se Se S Se Se Se Se Se Se, ×8, 23.48, +1.7
Se Se Se Se Se Se Se Se Se Se Se S S S Se Se Se S Se Se, ×4, 23.52, +1.6
Se Se Se Se S Se Se Se S Se Se Se S Se Se Se S Se Se Se, ×8, 23.51, +2.0
Se Se S Se S Se Se Se Se Se Se Se S Se S Se Se Se Se Se, Pm, ×2, 23.49, +1.0
Se S S Se Se Se Se Se Se Se Se Se Se Se Se Se Se S Se S, ×8, 23.53, +1.8
Se Se Se Se Se Se Se Se S Se Se Se S Se Se Se Se S S Se, ×4, 23.49, +0.6
Se Se S Se Se Se Se Se Se Se Se S Se S Se Se Se S Se Se, ×8, 23.52, +1.6

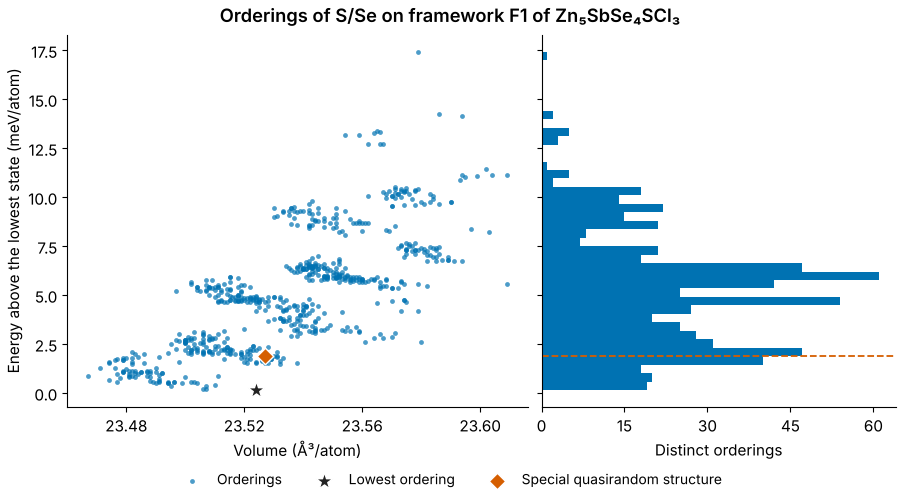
The 667 distinct orderings of S/Se in the 56-atom cell of framework F1 lie from +0.2 to +17.4 meV/atom once relaxed. The special quasirandom structure lies at +1.9. The mean over all arrangements is +5.1.
